# The electronic properties of each polymorph of AgB3PbF12

The nominal charges in AgB3PbF12 are Ag +1, B +3, Pb +2 and F -1. A search with a learned interatomic potential found its low states, of which a few were chosen to stand for the rest. The states were relaxed in DFT (VASP 6.6.1, r²SCAN+rVV10, PAW, a cutoff of 600 eV, no spin-orbit coupling and no U), keeping their symmetry. They were picked by the potential's energies, as the lowest states of the close polymorphs and of some unlike ones, with samples of the orderings, so some low states are left out. The relaxations used a coarser k-mesh than the final energies and bands. A structure is given by its space group, its conventional cell in Å and degrees, and one atom of each site, with its Wyckoff position and fractional coordinates. Wave vectors and meshes refer to the primitive cell that was calculated, which isn't always the one printed. An atom's neighbours are those within 1.2 times the distance of its nearest, with each distance scaled by the two atoms' covalent radii, and any within the sum of those radii.

The states, with their space group (at a looser tolerance than in the listed structures), their energy in meV per atom above the lowest in DFT and in the learned potential, their volume in Å³/atom, and their r²SCAN+rVV10 gap in eV:
S26 (an ordered state), P-1: 0.0, +6.8, 11.54, 4.76 (9.44 in the hybrid)
S1 (an ordered state), P21: +2.0, 0.0, 12.59, 4.40 (9.21 in the hybrid)
S2 (an ordered state of polymorph S1), P21: +2.0, 0.0, 12.57, 4.38 (9.20 in the hybrid)
S135 (an ordered state, assigned to no polymorph), P1: +2.0, +10.3, 12.60, 4.40 (9.21 in the hybrid)
S14 (an ordered state), P21: +2.9, +5.5, 11.96, 4.68 (9.33 in the hybrid)
S9 (an ordered state), P1: +3.3, +5.0, 11.98, 4.54 (9.13 in the hybrid)
S6 (one ordering of polymorph F3), P-1: +3.4, +4.4, 12.32, 4.66 (9.31 in the hybrid)
S5 (one ordering of polymorph F2), P-1: +6.0, +4.3, 12.52, 4.62 (9.26 in the hybrid)
S13 (an ordered state), P1: +7.7, +5.4, 12.59, 4.32 (8.98 in the hybrid)
S16 (an ordered state), P1: +8.0, +5.9, 12.58, 4.33 (8.98 in the hybrid)
F1-1 (one ordering of polymorph F1), P1: +8.4, +4.2, 13.04, 4.49 (9.16 in the hybrid)
S25 (an ordered state), P1: +8.7, +6.7, 12.61, 4.35 (9.00 in the hybrid)
S27 (an ordered state), P1: +8.9, +6.9, 12.62, 4.35 (9.00 in the hybrid)
S11 (an ordered state), P1: +9.7, +5.4, 13.09, 4.55 (9.20 in the hybrid)
S212 (an ordered state), P1: +10.2, +13.1, 12.37, 4.48 (9.19 in the hybrid)
S101 (an ordered state), P-1: +10.4, +8.9, 12.25, 4.77 (9.52 in the hybrid)
S23 (an ordered state), P1: +11.0, +6.6, 13.18, 4.44 (9.07 in the hybrid)
S32 (an ordered state), P1: +11.8, +7.1, 13.20, 4.55 (9.22 in the hybrid)
S183 (an ordered state), P-62c: +13.1, +12.0, 12.59, 4.50 (9.28 in the hybrid)
S241 (an ordered state of polymorph S260), P63: +15.4, +14.2, 12.55, 4.26 (9.00 in the hybrid)
S260 (an ordered state), P63/m: +15.4, +14.9, 12.57, 4.20 (8.92 in the hybrid)
S262 (an ordered state), P1: +16.5, +14.3, 12.80, 4.50 (9.08 in the hybrid)
S345 (an ordered state, assigned to no polymorph), P1: +17.9, +17.7, 12.54, 4.48 (8.94 in the hybrid)
F2-SQS (a special quasirandom structure of polymorph F2), P1: +19.0, +17.4, 12.74, 4.57 (9.12 in the hybrid)
F1-SQS (a special quasirandom structure of polymorph F1), P1: +19.9, +17.0, 13.03, 4.50 (8.80 in the hybrid)
The hybrid's share of exact exchange is 1/ε∞. For S1, S2, S5, S6, S25, S101, S135, S183, S212, S262, F2-SQS, S345, F1-1, S32, S27, S23, S13, S241, S260, S16, F1-SQS, S9, S11 and S14 it was taken from another low structure's ε∞. Any other ordering takes its framework's.

The polymorphs in DFT, with the static energy of the lowest state calculated for each, in meV per atom above the lowest of all and then against the competing mixture:
S26: 0.0, +10.1
S1: +2.0, +12.1
S14: +2.9, +13.0
S9: +3.3, +13.4
F3: +3.4, +13.4
F2: +6.0, +16.1
S13: +7.7, +17.8
S16: +8.0, +18.1
F1: +8.4, +18.4
S25: +8.7, +18.7
S27: +8.9, +18.9
S11: +9.7, +19.8
S212: +10.2, +20.2
S101: +10.4, +20.4
S23: +11.0, +21.1
S32: +11.8, +21.9
S183: +13.1, +23.1
S260: +15.4, +25.4
S262: +16.5, +26.6
In static DFT AgB3PbF12 lies 10.1 meV/atom above AgBF4 and B2PbF8, which are DFT's lowest mixture of the solids that the potential put in a mixture at any temperature. With the potential's free energies shifted by DFT, the lowest polymorph with DFT and its free energy above the products in meV per atom are S26 at +10.6 at 100 K, S1 at +9.3 at 300 K, S1 at +8.1 at 450 K, S1 at +22.1 at 600 K and S260 at +100.5 at 900 K. On that basis, at 100, 300 and 450 K AgB3PbF12 is unstable, and would split into AgBF4 and B2PbF8; at 600 K it is unstable, and would split into AgBF4, PbF2 and BF3 gas; at 900 K it is unstable, and would split into AgF, PbF2 and BF3 gas.

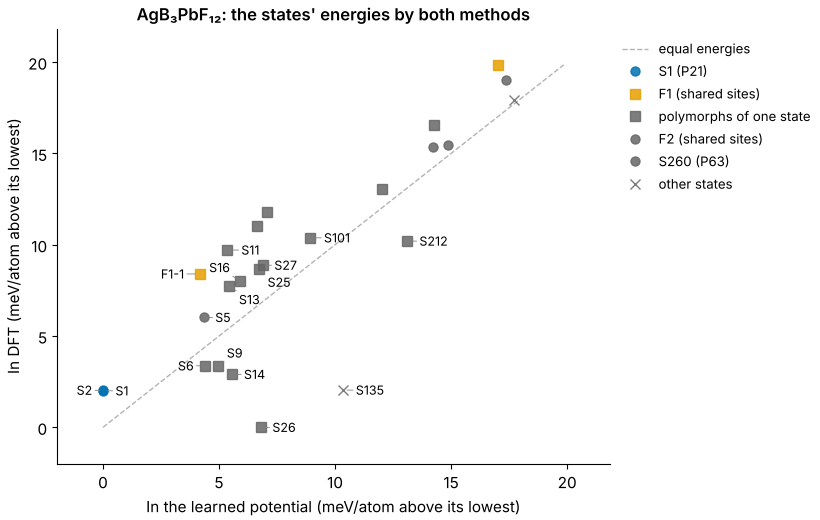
The static energies of the 25 states relaxed in r²SCAN+rVV10 against the learned potential's, by polymorph. DFT puts S26 lowest, and the potential's lowest of these, S1, 2.0 meV/atom above it. After a common shift the two differ by 3.1 meV/atom, as a root mean square.

## Each polymorph's properties

The polymorphs' properties are for static structures, with no thermal expansion and no shift of the gap by vibrations.

Polymorph S26, which is taken as one ordered structure:
volume: 11.54 Å³/atom
r²SCAN+rVV10 gap: 4.759 eV
r²SCAN+rVV10 direct gap: 4.776 eV
gap in the hybrid: 9.444 eV
mean inverse hole mass: 0.08 per electron mass
mean inverse electron mass: 0.51 per electron mass
framework's ε∞: 2.32

Polymorph S1, which is taken as one ordered structure:
volume: 12.59 Å³/atom
r²SCAN+rVV10 gap: 4.396 eV
r²SCAN+rVV10 direct gap: 4.396 eV
gap in the hybrid: 9.213 eV
mean inverse hole mass: 0.03 per electron mass
mean inverse electron mass: 0.33 per electron mass

Polymorph S14, which is taken as one ordered structure:
volume: 11.96 Å³/atom
r²SCAN+rVV10 gap: 4.682 eV
r²SCAN+rVV10 direct gap: 4.682 eV
gap in the hybrid: 9.325 eV
mean inverse hole mass: 0.11 per electron mass
mean inverse electron mass: 0.29 per electron mass

Polymorph S9, which is taken as one ordered structure:
volume: 11.98 Å³/atom
r²SCAN+rVV10 gap: 4.540 eV
r²SCAN+rVV10 direct gap: 4.540 eV
gap in the hybrid: 9.128 eV
mean inverse hole mass: 0.13 per electron mass
mean inverse electron mass: 0.51 per electron mass

Polymorph F3, from its one ordering with a weight in DFT, S6:
volume: 12.32 Å³/atom
r²SCAN+rVV10 gap: 4.655 eV
r²SCAN+rVV10 direct gap: 4.663 eV
gap in the hybrid: 9.309 eV
mean inverse hole mass: 0.01 per electron mass
mean inverse electron mass: 0.66 per electron mass

Polymorph F2, from its one ordering with a weight in DFT, S5:
volume: 12.52 Å³/atom
r²SCAN+rVV10 gap: 4.623 eV
r²SCAN+rVV10 direct gap: 4.624 eV
gap in the hybrid: 9.261 eV
mean inverse hole mass: 0.08 per electron mass
mean inverse electron mass: 0.56 per electron mass

Polymorph S13, which is taken as one ordered structure:
volume: 12.59 Å³/atom
r²SCAN+rVV10 gap: 4.324 eV
r²SCAN+rVV10 direct gap: 4.324 eV
gap in the hybrid: 8.977 eV
mean inverse hole mass: 0.03 per electron mass
mean inverse electron mass: 0.94 per electron mass

Polymorph S16, which is taken as one ordered structure:
volume: 12.58 Å³/atom
r²SCAN+rVV10 gap: 4.332 eV
r²SCAN+rVV10 direct gap: 4.332 eV
gap in the hybrid: 8.977 eV
mean inverse hole mass: 0.03 per electron mass
mean inverse electron mass: 0.96 per electron mass

Polymorph F1, from its one ordering with a weight in DFT, F1-1:
volume: 13.04 Å³/atom
r²SCAN+rVV10 gap: 4.494 eV
r²SCAN+rVV10 direct gap: 4.670 eV
gap in the hybrid: 9.155 eV
mean inverse hole mass: 0.08 per electron mass
mean inverse electron mass: 0.63 per electron mass

Polymorph S25, which is taken as one ordered structure:
volume: 12.61 Å³/atom
r²SCAN+rVV10 gap: 4.353 eV
r²SCAN+rVV10 direct gap: 4.353 eV
gap in the hybrid: 9.002 eV
mean inverse hole mass: 0.05 per electron mass
mean inverse electron mass: 0.96 per electron mass

Polymorph S27, which is taken as one ordered structure:
volume: 12.62 Å³/atom
r²SCAN+rVV10 gap: 4.353 eV
r²SCAN+rVV10 direct gap: 4.353 eV
gap in the hybrid: 9.005 eV
mean inverse hole mass: 0.04 per electron mass
mean inverse electron mass: 0.96 per electron mass

Polymorph S11, which is taken as one ordered structure:
volume: 13.09 Å³/atom
r²SCAN+rVV10 gap: 4.554 eV
r²SCAN+rVV10 direct gap: 4.583 eV
gap in the hybrid: 9.202 eV
mean inverse hole mass: 0.01 per electron mass
mean inverse electron mass: 0.75 per electron mass

Polymorph S212, which is taken as one ordered structure:
volume: 12.37 Å³/atom
r²SCAN+rVV10 gap: 4.478 eV
r²SCAN+rVV10 direct gap: 4.551 eV
gap in the hybrid: 9.188 eV
mean inverse hole mass: 0.06 per electron mass
mean inverse electron mass: 0.70 per electron mass

Polymorph S101, which is taken as one ordered structure:
volume: 12.25 Å³/atom
r²SCAN+rVV10 gap: 4.766 eV
r²SCAN+rVV10 direct gap: 4.778 eV
gap in the hybrid: 9.517 eV
mean inverse hole mass: 0.03 per electron mass
mean inverse electron mass: 0.33 per electron mass

Polymorph S23, which is taken as one ordered structure:
volume: 13.18 Å³/atom
r²SCAN+rVV10 gap: 4.442 eV
r²SCAN+rVV10 direct gap: 4.530 eV
gap in the hybrid: 9.065 eV
mean inverse hole mass: 0.02 per electron mass
mean inverse electron mass: 0.88 per electron mass

Polymorph S32, which is taken as one ordered structure:
volume: 13.20 Å³/atom
r²SCAN+rVV10 gap: 4.548 eV
r²SCAN+rVV10 direct gap: 4.598 eV
gap in the hybrid: 9.216 eV
mean inverse hole mass: 0.02 per electron mass
mean inverse electron mass: 0.68 per electron mass

Polymorph S183, which is taken as one ordered structure:
volume: 12.59 Å³/atom
r²SCAN+rVV10 gap: 4.499 eV
r²SCAN+rVV10 direct gap: 4.500 eV
gap in the hybrid: 9.282 eV
mean inverse hole mass: 0.03 per electron mass
mean inverse electron mass: 0.34 per electron mass

Polymorph S260, which is taken as one ordered structure:
volume: 12.57 Å³/atom
r²SCAN+rVV10 gap: 4.202 eV
r²SCAN+rVV10 direct gap: 4.205 eV
gap in the hybrid: 8.923 eV
mean inverse hole mass: 0.32 per electron mass
mean inverse electron mass: 0.30 per electron mass

Polymorph S262, which is taken as one ordered structure:
volume: 12.80 Å³/atom
r²SCAN+rVV10 gap: 4.497 eV
r²SCAN+rVV10 direct gap: 4.548 eV
gap in the hybrid: 9.081 eV
mean inverse hole mass: 0.02 per electron mass
mean inverse electron mass: 0.53 per electron mass

The mean density of states of polymorph F1 at 300 K, per eV and atom, every 0.2 eV from -8 eV, with each ordering's valence top or Fermi level at 0:
0.15 0.13 0.11 0.30 1.16 1.22 1.34 0.67 0.08 0.01 0.26 0.31 0.01 0.01 0.22 0.61 0.96 1.01 1.16 1.26 1.09 0.88 1.05 1.17 1.45 1.60 0.98 0.09 0.31 0.25 0.01 0.00 0.00 0.00 0.00 0.00 0.21 1.25 0.81 0.34 0.32 0.02 0.00 0.00 0.00 0.00 0.00 0.00 0.00 0.00 0.00 0.00 0.00 0.00 0.00 0.00 0.00 0.00 0.00 0.00 0.00 0.00 0.02 0.05 0.10 0.10 0.22 0.21 0.35 0.35 0.39 0.46 0.09 0.00 0.00 0.00 0.00 0.00 0.00 0.00 0.01 0.03 0.08 0.10 0.11 0.11 0.19 0.19 0.18 0.24 0.12 0.09 0.15 0.20 0.22 0.26 0.24 0.29 0.31 0.33 0.32 0.37 0.39 0.36 0.34 0.36 0.46 0.54 0.49 0.50 0.55

The mean density of states of polymorph F1 at 900 K, per eV and atom, every 0.2 eV from -8 eV, with each ordering's valence top or Fermi level at 0:
0.15 0.13 0.11 0.30 1.16 1.22 1.34 0.67 0.08 0.01 0.26 0.31 0.01 0.01 0.22 0.61 0.96 1.01 1.16 1.26 1.09 0.88 1.05 1.17 1.45 1.60 0.98 0.09 0.31 0.25 0.01 0.00 0.00 0.00 0.00 0.00 0.21 1.25 0.81 0.34 0.32 0.02 0.00 0.00 0.00 0.00 0.00 0.00 0.00 0.00 0.00 0.00 0.00 0.00 0.00 0.00 0.00 0.00 0.00 0.00 0.00 0.00 0.02 0.05 0.10 0.10 0.22 0.21 0.35 0.35 0.39 0.46 0.09 0.00 0.00 0.00 0.00 0.00 0.00 0.00 0.01 0.03 0.08 0.10 0.11 0.11 0.19 0.19 0.18 0.24 0.12 0.09 0.15 0.20 0.22 0.26 0.24 0.29 0.31 0.33 0.32 0.37 0.39 0.36 0.34 0.36 0.46 0.54 0.49 0.50 0.55

The mean density of states of polymorph F3 at 300 K, per eV and atom, every 0.2 eV from -8 eV, with each ordering's valence top or Fermi level at 0:
0.17 0.15 0.14 0.10 0.50 0.97 1.11 1.11 0.64 0.45 0.13 0.27 0.17 0.05 0.07 0.32 0.66 0.91 0.99 0.94 0.88 1.13 0.98 1.20 1.16 1.28 1.49 1.13 0.50 0.41 0.09 0.00 0.00 0.00 0.00 0.00 0.00 0.38 1.29 0.81 0.42 0.03 0.00 0.00 0.00 0.00 0.00 0.00 0.00 0.00 0.00 0.00 0.00 0.00 0.00 0.00 0.00 0.00 0.00 0.00 0.00 0.00 0.00 0.02 0.08 0.09 0.15 0.20 0.22 0.37 0.44

The mean density of states of polymorph F3 at 900 K, per eV and atom, every 0.2 eV from -8 eV, with each ordering's valence top or Fermi level at 0:
0.17 0.15 0.14 0.10 0.50 0.97 1.11 1.11 0.64 0.45 0.13 0.27 0.17 0.05 0.07 0.32 0.66 0.91 0.99 0.94 0.88 1.13 0.98 1.20 1.16 1.28 1.49 1.13 0.50 0.41 0.09 0.00 0.00 0.00 0.00 0.00 0.00 0.38 1.29 0.81 0.42 0.03 0.00 0.00 0.00 0.00 0.00 0.00 0.00 0.00 0.00 0.00 0.00 0.00 0.00 0.00 0.00 0.00 0.00 0.00 0.00 0.00 0.00 0.02 0.08 0.09 0.15 0.20 0.22 0.37 0.44

The mean density of states of polymorph F2 at 300 K, per eV and atom, every 0.2 eV from -8 eV, with each ordering's valence top or Fermi level at 0:
0.19 0.11 0.10 0.12 0.44 1.01 1.44 1.30 0.50 0.05 0.00 0.09 0.27 0.16 0.06 0.14 0.74 1.04 1.32 1.28 0.83 0.64 1.03 1.19 0.93 1.25 1.68 1.27 0.46 0.29 0.02 0.00 0.00 0.00 0.00 0.00 0.01 0.38 0.97 1.10 0.46 0.02 0.00 0.00 0.00 0.00 0.00 0.00 0.00 0.00 0.00 0.00 0.00 0.00 0.00 0.00 0.00 0.00 0.00 0.00 0.00 0.00 0.00 0.05 0.13 0.07 0.09 0.29 0.35 0.34 0.26

The mean density of states of polymorph F2 at 900 K, per eV and atom, every 0.2 eV from -8 eV, with each ordering's valence top or Fermi level at 0:
0.19 0.11 0.10 0.12 0.44 1.01 1.44 1.30 0.50 0.05 0.00 0.09 0.27 0.16 0.06 0.14 0.74 1.04 1.32 1.28 0.83 0.64 1.03 1.19 0.93 1.25 1.68 1.27 0.46 0.29 0.02 0.00 0.00 0.00 0.00 0.00 0.01 0.38 0.97 1.10 0.46 0.02 0.00 0.00 0.00 0.00 0.00 0.00 0.00 0.00 0.00 0.00 0.00 0.00 0.00 0.00 0.00 0.00 0.00 0.00 0.00 0.00 0.00 0.05 0.13 0.07 0.09 0.29 0.35 0.34 0.26

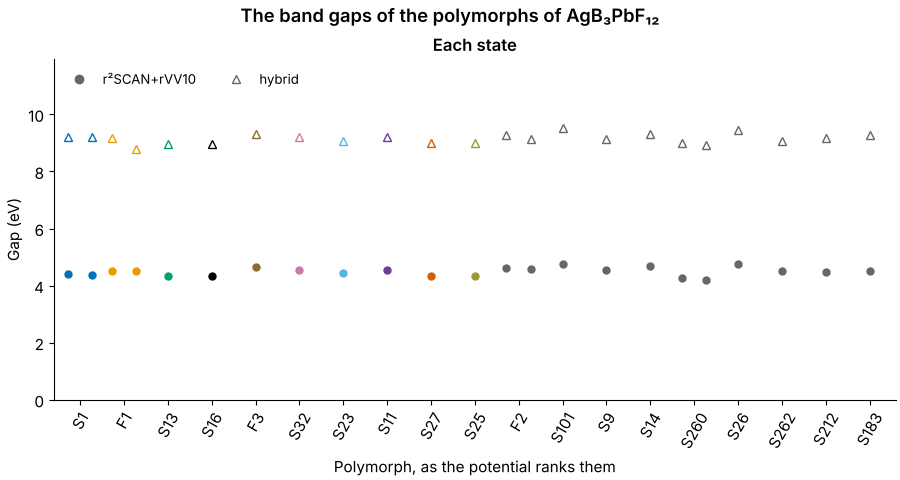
The gaps of each polymorph's states that have DFT, with the hybrid's as triangles; in r²SCAN+rVV10 S1 has 4.38 to 4.40 eV.

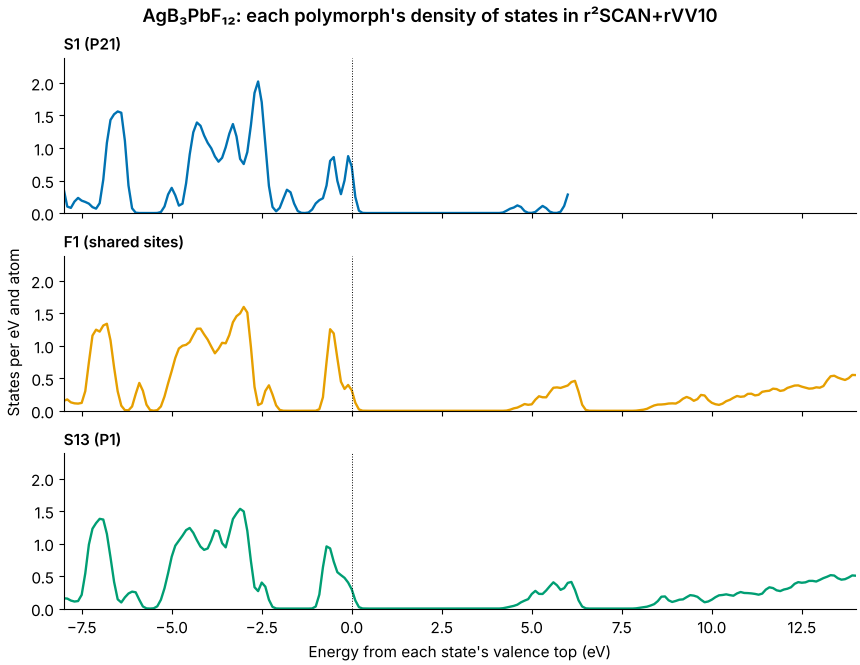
The density of states of S1, F1 and S13, the lowest 3 polymorphs in the potential at 300 K that have DFT. Each state's valence top is put at 0, and each is smeared by 0.1 eV.
